# Thermoelectric transport: MgCu2Se3O8, polymorph S2

The bands are VASP's, in r²SCAN, with a Hubbard U where the polymorph has one.

The nominal charges in MgCu2Se3O8 are Mg +2, Cu +1, Se +4 and O -2.

## Thermoelectric transport in MgCu2Se3O8 (S2)

The values are those of state S2, which stands for the polymorph. The bands, and any rates of scattering, are those of the calculation of the carriers.

### From the bands alone

The Seebeck coefficient S is the mean entropy that a carrier takes with it, over its charge. It depends on how the time between collisions changes with energy, and not on its size, so with few carriers, all of one kind, the bands nearly settle it. Rigid bands are filled to each doping. Two simple models show how much it hangs on the scattering: one time for all carriers, and a rate in proportion to the density of states, as sound waves give. σ/τ is the conductivity for each second of that one time. A mean S is tr(σS)/tr σ, in which each direction counts by its conductivity, so off-diagonal terms can put it outside the three entries shown. The second model's rate can turn the sign of S, which is that model's doing and no prediction. Where heat excites about as many carriers as the doping gives, electrons and holes cancel in S, which then hangs on the gap and on the ratio of their times.

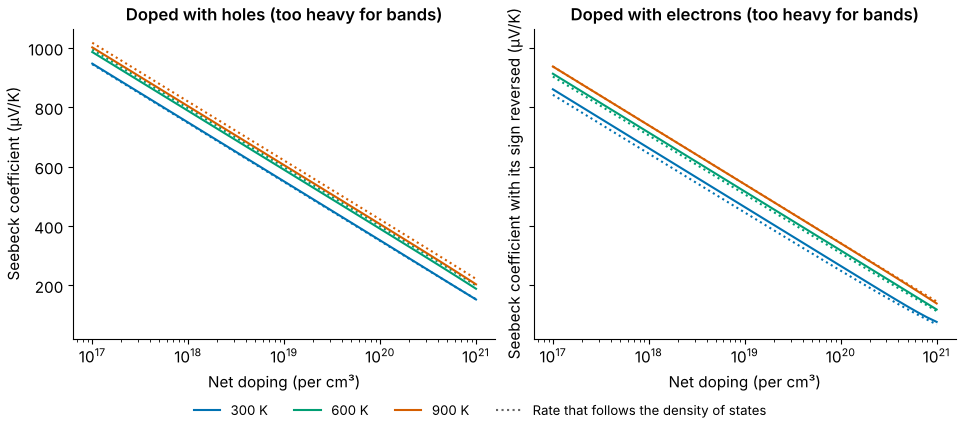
The Seebeck coefficient of MgCu2Se3O8 (S2) from its bands alone, for grains side by side. Solid lines give every carrier the same time between collisions, and dotted ones a rate of scattering in proportion to the density of states. Where the carriers are too heavy for bands, the values are only formal.

With holes, which are too heavy for band transport, so that these are formal values, BoltzTraP2's sums give the following, with S in μV/K:

| T (K) | Net doping per cm³ | Fermi level into the band (eV) | S xx | S yy | S zz | Mean S | Mean S in the second model | σ/τ (S/(m s)) |
| --- | --- | --- | --- | --- | --- | --- | --- | --- |
| 300 | 10¹⁷ | −0.252 | +987 | +950 | +927 | +947 | +945 | 8.03×10¹³ |
| 300 | 3×10¹⁷ | −0.224 | +893 | +855 | +832 | +853 | +851 | 2.41×10¹⁴ |
| 300 | 10¹⁸ | −0.193 | +789 | +751 | +729 | +749 | +747 | 8.03×10¹⁴ |
| 300 | 3×10¹⁸ | −0.164 | +694 | +657 | +634 | +654 | +652 | 2.41×10¹⁵ |
| 300 | 10¹⁹ | −0.133 | +590 | +553 | +530 | +551 | +549 | 8.01×10¹⁵ |
| 300 | 3×10¹⁹ | −0.105 | +496 | +458 | +435 | +456 | +454 | 2.39×10¹⁶ |
| 300 | 10²⁰ | −0.073 | +392 | +354 | +331 | +352 | +350 | 7.87×10¹⁶ |
| 300 | 3×10²⁰ | −0.043 | +299 | +259 | +234 | +257 | +256 | 2.27×10¹⁷ |
| 300 | 10²¹ | −0.007 | +199 | +153 | +126 | +153 | +154 | 6.57×10¹⁷ |
| 600 | 10¹⁷ | −0.540 | +1018 | +982 | +966 | +987 | +995 | 4.45×10¹³ |
| 600 | 3×10¹⁷ | −0.483 | +924 | +887 | +872 | +892 | +900 | 1.33×10¹⁴ |
| 600 | 10¹⁸ | −0.421 | +820 | +783 | +768 | +788 | +797 | 4.44×10¹⁴ |
| 600 | 3×10¹⁸ | −0.364 | +725 | +689 | +673 | +693 | +702 | 1.33×10¹⁵ |
| 600 | 10¹⁹ | −0.302 | +622 | +585 | +570 | +590 | +598 | 4.44×10¹⁵ |
| 600 | 3×10¹⁹ | −0.245 | +527 | +490 | +475 | +495 | +503 | 1.33×10¹⁶ |
| 600 | 10²⁰ | −0.182 | +423 | +386 | +371 | +391 | +400 | 4.39×10¹⁶ |
| 600 | 3×10²⁰ | −0.124 | +327 | +290 | +275 | +295 | +305 | 1.29×10¹⁷ |
| 600 | 10²¹ | −0.056 | +220 | +182 | +168 | +189 | +200 | 3.95×10¹⁷ |
| 900 | 10¹⁷ | −0.835 | +1033 | +992 | +982 | +1002 | +1018 | 3.14×10¹³ |
| 900 | 3×10¹⁷ | −0.749 | +939 | +897 | +887 | +908 | +923 | 9.42×10¹³ |
| 900 | 10¹⁸ | −0.656 | +835 | +793 | +784 | +804 | +819 | 3.14×10¹⁴ |
| 900 | 3×10¹⁸ | −0.571 | +740 | +699 | +689 | +709 | +725 | 9.42×10¹⁴ |
| 900 | 10¹⁹ | −0.477 | +636 | +595 | +585 | +605 | +621 | 3.14×10¹⁵ |
| 900 | 3×10¹⁹ | −0.392 | +542 | +500 | +490 | +511 | +526 | 9.39×10¹⁵ |
| 900 | 10²⁰ | −0.298 | +438 | +396 | +386 | +407 | +422 | 3.11×10¹⁶ |
| 900 | 3×10²⁰ | −0.211 | +342 | +300 | +290 | +311 | +327 | 9.15×10¹⁶ |
| 900 | 10²¹ | −0.111 | +236 | +191 | +182 | +204 | +222 | 2.85×10¹⁷ |

With four different tenths of the k-points left out of the fit, the mean S at 300 K and 10¹⁹ holes per cm³ is +548.5, +550.3, +550.7 and +550.7.

With electrons, which are too heavy for band transport, so that these are formal values, BoltzTraP2's sums give the following, with S in μV/K:

| T (K) | Net doping per cm³ | Fermi level into the band (eV) | S xx | S yy | S zz | Mean S | Mean S in the second model | σ/τ (S/(m s)) |
| --- | --- | --- | --- | --- | --- | --- | --- | --- |
| 300 | 10¹⁷ | −0.209 | −894 | −859 | −847 | −861 | −842 | 5.76×10¹⁴ |
| 300 | 3×10¹⁷ | −0.181 | −799 | −765 | −753 | −766 | −748 | 1.73×10¹⁵ |
| 300 | 10¹⁸ | −0.150 | −696 | −661 | −649 | −663 | −644 | 5.76×10¹⁵ |
| 300 | 3×10¹⁸ | −0.121 | −601 | −566 | −554 | −568 | −549 | 1.73×10¹⁶ |
| 300 | 10¹⁹ | −0.090 | −497 | −462 | −451 | −464 | −446 | 5.75×10¹⁶ |
| 300 | 3×10¹⁹ | −0.061 | −403 | −368 | −356 | −369 | −352 | 1.71×10¹⁷ |
| 300 | 10²⁰ | −0.028 | −299 | −263 | −252 | −266 | −250 | 5.59×10¹⁷ |
| 300 | 3×10²⁰ | +0.007 | −204 | −167 | −157 | −172 | −160 | 1.58×10¹⁸ |
| 300 | 10²¹ | +0.063 | −98 | −68 | −70 | −77 | −69 | 4.15×10¹⁸ |
| 600 | 10¹⁷ | −0.463 | −929 | −911 | −913 | −913 | −904 | 4.15×10¹⁴ |
| 600 | 3×10¹⁷ | −0.407 | −835 | −816 | −818 | −819 | −809 | 1.25×10¹⁵ |
| 600 | 10¹⁸ | −0.344 | −731 | −712 | −714 | −715 | −705 | 4.15×10¹⁵ |
| 600 | 3×10¹⁸ | −0.287 | −636 | −617 | −620 | −620 | −611 | 1.25×10¹⁶ |
| 600 | 10¹⁹ | −0.225 | −532 | −514 | −516 | −517 | −507 | 4.14×10¹⁶ |
| 600 | 3×10¹⁹ | −0.168 | −437 | −419 | −421 | −422 | −412 | 1.24×10¹⁷ |
| 600 | 10²⁰ | −0.103 | −333 | −315 | −318 | −318 | −309 | 4.07×10¹⁷ |
| 600 | 3×10²⁰ | −0.041 | −236 | −220 | −225 | −223 | −215 | 1.17×10¹⁸ |
| 600 | 10²¹ | +0.042 | −124 | −118 | −128 | −119 | −114 | 3.36×10¹⁸ |
| 900 | 10¹⁷ | −0.732 | −946 | −938 | −941 | −938 | −938 | 3.22×10¹⁴ |
| 900 | 3×10¹⁷ | −0.647 | −852 | −844 | −846 | −843 | −843 | 9.66×10¹⁴ |
| 900 | 10¹⁸ | −0.553 | −748 | −740 | −742 | −739 | −739 | 3.22×10¹⁵ |
| 900 | 3×10¹⁸ | −0.468 | −653 | −645 | −648 | −645 | −645 | 9.65×10¹⁵ |
| 900 | 10¹⁹ | −0.374 | −549 | −541 | −544 | −541 | −541 | 3.21×10¹⁶ |
| 900 | 3×10¹⁹ | −0.289 | −455 | −447 | −449 | −446 | −446 | 9.61×10¹⁶ |
| 900 | 10²⁰ | −0.193 | −350 | −343 | −345 | −342 | −343 | 3.16×10¹⁷ |
| 900 | 3×10²⁰ | −0.103 | −254 | −248 | −250 | −246 | −248 | 9.16×10¹⁷ |
| 900 | 10²¹ | +0.011 | −144 | −142 | −145 | −139 | −146 | 2.69×10¹⁸ |

With four different tenths of the k-points left out of the fit, the mean S at 300 K and 10¹⁹ electrons per cm³ is −462.4, −464.4, −459.9 and −463.5.

### Limits

The error bar on a Seebeck coefficient from the bands alone is its largest change when a tenth of the k-points is left out of the fit. That covers the sampling alone, and not the functional or the model. Spin–orbit coupling is left out of S2, though heavy elements make up much of a band edge in the run that relaxed the cell, so that side's mass is uncertain. No power factor is given for holes. The holes' conductivity mass is over 3 electron masses, so they would go only about an atomic spacing between collisions, and band transport doesn't describe them. No power factor is given for electrons. The electrons' conductivity mass is over 3 electron masses, so they would go only about an atomic spacing between collisions, and band transport doesn't describe them. The holes are so heavy that they may hop, and the Seebeck coefficient of a band then doesn't apply. The electrons are so heavy that they may hop, and the Seebeck coefficient of a band then doesn't apply. The bands are taken as rigid, and as they are at 0 K. Whether the crystal can be doped so far, or survives these temperatures, isn't decided here.
